# Phonon polaritons: DyZnBi2Cl11, polymorph F3

The nominal charges in DyZnBi2Cl11 are Dy +3, Zn +2, Bi +3 and Cl -1.

## Ordering F3-18 (P1)

It stands for 66% of the polymorph at 300 K. Its modes are its own, so what follows isn't averaged with other orderings.

The modes are from r²SCAN+rVV10, and the response to a field from r²SCAN, in our DFT code. The log of the vibrations tells of the 4f electrons.

Light and a polar vibration of the same frequency mix into a phonon polariton. Its wave vector is k = 2πν√ε(ν), where ε(ν) is ε∞ plus each mode's S/(ν₀² − ν²). The strengths S follow from the Born charges and the modes, and are printed in the log of the infrared spectrum.

With ε∞ of 3.375, 4.162 and 3.718 along x, y and z, and without damping, these give the following. A dash marks a negative permittivity, at which no wave travels. Only the diagonal is used, which is approximate in a crystal of this low symmetry.

| cm⁻¹ | ε xx | ε yy | ε zz | k/2π along x, y, z's fields (cm⁻¹) |
| --- | --- | --- | --- | --- |
| 5.4 | 6.82 | 20.91 | 10.82 | 14 25 18 |
| 10.4 | 6.86 | 21.14 | 10.96 | 27 48 34 |
| 15.4 | 6.94 | 21.58 | 11.26 | 41 72 52 |
| 20.4 | 7.08 | 22.40 | 12.25 | 54 97 71 |
| 25.4 | 86.76 | 511.15 | 54.80 | 237 574 188 |
| 30.4 | 7.24 | 22.74 | 11.84 | 82 145 105 |
| 35.4 | 7.34 | 25.22 | 12.38 | 96 178 125 |
| 40.4 | 6.56 | 21.84 | 11.79 | 103 189 139 |
| 45.4 | 6.43 | 18.30 | 14.94 | 115 194 175 |
| 50.4 | 7.75 | 23.54 | 18.67 | 140 245 218 |
| 55.4 | 7.81 | 25.52 | 50.89 | 155 280 395 |
| 60.4 | 8.55 | 35.00 | 8.88 | 177 357 180 |
| 65.4 | 8.11 | 30.72 | 10.68 | 186 362 214 |
| 70.4 | 10.57 | 37.23 | 22.46 | 229 430 334 |
| 75.4 | 4.78 | 24.40 | 12.87 | 165 372 271 |
| 80.4 | 11.49 | 55.61 | 14.85 | 273 600 310 |
| 85.4 | 20.07 | 89.53 | 57.47 | 383 808 647 |
| 90.4 | 7.61 | 24.27 | 2.49 | 249 445 143 |
| 95.4 | 19.54 | -106.93 | -7.15 | 422 – – |
| 100.4 | -33.25 | -218.08 | -10.92 | – – – |
| 105.4 | -16.06 | -113.39 | 6.08 | – – 260 |
| 110.4 | -1.76 | -70.26 | 9.68 | – – 343 |
| 115.4 | -0.29 | -54.58 | -0.66 | – – – |
| 120.4 | 4.76 | -8.45 | 37.17 | 263 – 734 |
| 125.4 | 27.45 | 46.52 | 36.24 | 657 855 755 |
| 130.4 | 0.23 | -17.81 | -15.21 | 62 – – |
| 135.4 | 1.57 | -45.35 | -4.44 | 170 – – |
| 140.4 | 1.99 | -11.99 | -0.50 | 198 – – |
| 145.4 | 9.46 | 4.44 | 3.47 | 447 306 271 |
| 150.4 | 2.60 | -8.11 | 8.39 | 242 – 436 |
| 155.4 | 5.22 | -6.55 | 10.30 | 355 – 499 |
| 160.4 | 6.10 | -2.45 | 7.39 | 396 – 436 |
| 165.4 | -18.92 | -33.76 | 2.35 | – – 253 |
| 170.4 | 2.41 | -4.84 | -0.85 | 264 – – |
| 175.4 | 3.88 | -1.60 | -0.32 | 345 – – |
| 180.4 | 3.11 | 1.19 | -1.47 | 318 197 – |
| 185.4 | 3.74 | -6.68 | 1.67 | 359 – 240 |
| 190.4 | -0.16 | 113.67 | 13.42 | – 2030 698 |
| 195.4 | 6.70 | -3.05 | 6.06 | 506 – 481 |
| 200.4 | -4.54 | -1.78 | -5.82 | – – – |
| 205.4 | -502.23 | -63.88 | -58.12 | – – – |
| 210.4 | 4.23 | -2.01 | 3.08 | 433 – 369 |
| 215.4 | 4.99 | -0.48 | 9.40 | 481 – 660 |
| 220.4 | -15.60 | -2.71 | -67.09 | – – – |
| 225.4 | 9.98 | 1.09 | -1.54 | 712 236 – |
| 230.4 | 264.25 | 94.04 | 806.98 | 3745 2234 6545 |
| 235.4 | 2.20 | 2.16 | -2.89 | 349 346 – |
| 240.4 | 5.61 | 4.43 | -6.14 | 569 506 – |
| 245.4 | 5.32 | -0.08 | 0.25 | 566 – 122 |
| 250.4 | -1.46 | 0.71 | 3.47 | – 210 466 |
| 255.4 | 1.69 | 1.02 | -3.24 | 332 258 – |
| 260.4 | -0.28 | 4.62 | 6.37 | – 560 657 |
| 265.4 | 0.01 | -1.62 | -1.30 | 31 – – |
| 270.4 | 2.36 | 1.91 | 0.61 | 416 373 212 |
| 275.4 | 0.57 | -1.65 | 0.38 | 209 – 170 |
| 280.4 | 3.39 | 0.50 | -0.90 | 516 199 – |
| 285.4 | -6.63 | 1.43 | 1.17 | – 341 309 |
| 290.4 | 0.42 | 1.74 | 1.60 | 188 383 367 |
| 295.4 | 1.81 | 1.33 | 2.49 | 398 340 466 |
| 300.4 | 4.27 | 1.91 | 1.48 | 621 415 365 |
| 305.4 | 0.45 | 2.50 | 1.99 | 205 483 431 |
| 310.4 | 1.34 | 1.63 | 2.37 | 359 396 478 |
| 315.4 | 1.71 | 3.46 | 3.10 | 412 587 555 |
| 320.4 | 1.89 | -0.26 | 4.63 | 441 – 690 |
| 325.4 | 2.30 | 1.28 | 3.51 | 493 368 610 |
| 330.4 | 1.39 | 1.46 | -1.89 | 389 400 – |
| 335.4 | 1.97 | 1.82 | 1.03 | 470 453 341 |
| 340.4 | 2.12 | 2.00 | 1.58 | 496 482 428 |
| 345.4 | 2.22 | 2.14 | 1.85 | 515 505 469 |
| 350.4 | 2.30 | 2.24 | 2.02 | 532 525 498 |
| 355.4 | 2.37 | 2.33 | 2.15 | 547 543 521 |
| 360.4 | 2.42 | 2.41 | 2.25 | 561 560 541 |
| 365.4 | 2.47 | 2.49 | 2.34 | 575 576 559 |
| 370.4 | 2.52 | 2.55 | 2.41 | 588 592 575 |
| 375.4 | 2.56 | 2.61 | 2.47 | 600 607 591 |
| 380.4 | 2.59 | 2.67 | 2.53 | 613 621 605 |
| 385.4 | 2.63 | 2.72 | 2.58 | 625 635 619 |
| 390.4 | 2.66 | 2.77 | 2.63 | 636 649 633 |
| 395.4 | 2.69 | 2.81 | 2.67 | 648 663 647 |
| 400.4 | 2.71 | 2.85 | 2.71 | 659 676 660 |
| 405.4 | 2.74 | 2.89 | 2.75 | 671 690 672 |
| 410.4 | 2.76 | 2.93 | 2.79 | 682 703 685 |
| 415.4 | 2.78 | 2.97 | 2.82 | 693 716 697 |

Where some of the whole tensor's principal values are negative and others positive the crystal is hyperbolic, and guides light on cones. These are the ranges over which the number of negative values stays the same, leaving out those narrower than 3 cm⁻¹:

| From (cm⁻¹) | To (cm⁻¹) | Signs |
| --- | --- | --- |
| 118 | 121 | one principal value negative |
| 147 | 152 | one principal value negative |
| 168 | 172 | two negative |
| 185 | 188 | one principal value negative |
| 201 | 204 | one principal value negative |
| 208 | 212 | one principal value negative |
| 252 | 258 | one principal value negative |
| 264 | 268 | two negative |
| 318 | 322 | one principal value negative |
| 329 | 333 | one principal value negative |

A flat face binds a surface polariton near where ε rises through −1, and a small sphere resonates where it rises through −2. Taking each axis as if it were isotropic, and leaving out crossings that lie within 1 cm⁻¹ of a mode with strength along that axis:

| Axis | ε = −1 (cm⁻¹) | ε = −2 (cm⁻¹) |
| --- | --- | --- |
| x | 98, 148, 238, 251, 260, 288, 303 | 98, 148, 238, 250, 260, 303 |
| y | 108, 124, 133, 145, 178, 187, 202, 211, 266, 276, 320 | 108, 124, 133, 144, 186, 210, 265, 320 |
| z | 90, 98, 158, 170, 198, 201, 209, 226, 253, 256, 266, 280, 331 | 90, 98, 128, 158, 170, 198, 225, 256, 330 |

With a break of under 0.5 cm⁻¹ taken as none, the widest band in which ε is under −1 is 284.4–288.0 cm⁻¹ along x, 146.6–161.6 cm⁻¹ along y and 129.2–137.2 cm⁻¹ along z. Such a band can end within 1 cm⁻¹ of a mode, and so at a crossing that the table leaves out.

Along y the end at 161.6 cm⁻¹ is only a weak mode's break. With breaks of under 2 cm⁻¹ passed over, as a little damping would close them, the band goes on to 178 cm⁻¹.

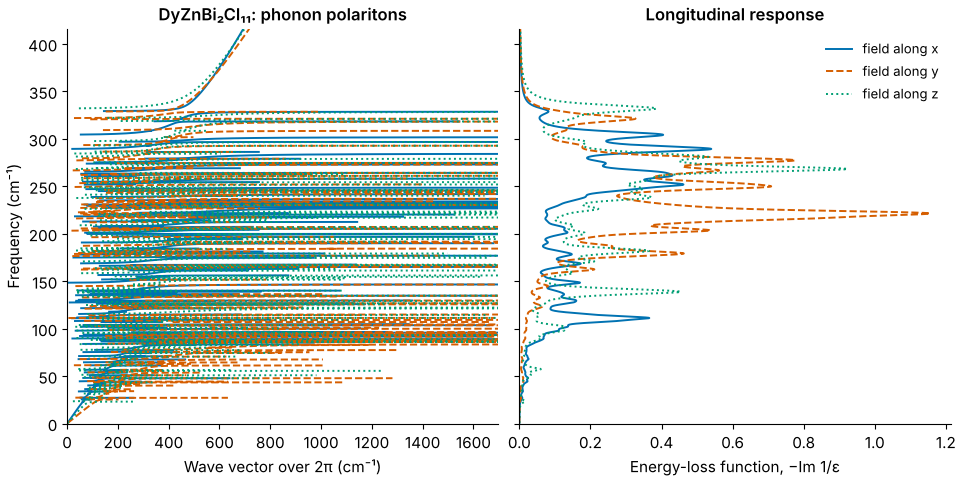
Left: the dispersion of light in ordering F3-18 (P1), without damping, for a field along each Cartesian axis. No wave travels where a curve is missing. Right: the energy-loss function with the assumed widths, which peaks at the longitudinal frequencies.

The widest ranges over which it is hyperbolic without a break, on a grid with steps of 0.07 cm⁻¹, are 232–258, 147–163 and 165–181 cm⁻¹.

## Ordering F3-1 (P1)

It stands for 31% of the polymorph at 300 K. Its modes are its own, so what follows isn't averaged with other orderings.

The modes are from r²SCAN+rVV10, and the response to a field from r²SCAN, in our DFT code. The log of the vibrations tells of the 4f electrons.

Light and a polar vibration of the same frequency mix into a phonon polariton. Its wave vector is k = 2πν√ε(ν), where ε(ν) is ε∞ plus each mode's S/(ν₀² − ν²). The strengths S follow from the Born charges and the modes, and are printed in the log of the infrared spectrum.

With ε∞ of 3.373, 4.149 and 3.726 along x, y and z, and without damping, these give the following. A dash marks a negative permittivity, at which no wave travels. Only the diagonal is used, which is approximate in a crystal of this low symmetry.

| cm⁻¹ | ε xx | ε yy | ε zz | k/2π along x, y, z's fields (cm⁻¹) |
| --- | --- | --- | --- | --- |
| 5.4 | 7.55 | 27.54 | 10.28 | 15 28 17 |
| 10.4 | 7.67 | 28.45 | 10.37 | 29 55 33 |
| 15.4 | 7.94 | 30.39 | 10.57 | 43 85 50 |
| 20.4 | 8.64 | 35.65 | 11.16 | 60 122 68 |
| 25.4 | 5.79 | 6.40 | 9.22 | 61 64 77 |
| 30.4 | 9.38 | 37.42 | 10.70 | 93 186 99 |
| 35.4 | 3.58 | 1.51 | 11.15 | 67 44 118 |
| 40.4 | 7.84 | 37.31 | 11.72 | 113 247 138 |
| 45.4 | 10.20 | 37.36 | 14.01 | 145 278 170 |
| 50.4 | 4.95 | 9.26 | 16.85 | 112 153 207 |
| 55.4 | 6.60 | 21.45 | 11.41 | 142 257 187 |
| 60.4 | 8.18 | 31.92 | 9.62 | 173 341 187 |
| 65.4 | 8.94 | 33.18 | 12.47 | 196 377 231 |
| 70.4 | 8.18 | 59.36 | 12.00 | 201 542 244 |
| 75.4 | 4.43 | -6.76 | 9.58 | 159 – 233 |
| 80.4 | -5.29 | -64.85 | 13.97 | – – 301 |
| 85.4 | 7.62 | 23.23 | -73.29 | 236 412 – |
| 90.4 | -11.85 | -66.59 | 191.32 | – – 1250 |
| 95.4 | -0.87 | -15.74 | -1.64 | – – – |
| 100.4 | 4.80 | 11.36 | 3.48 | 220 338 187 |
| 105.4 | 5.99 | -27.43 | -0.70 | 258 – – |
| 110.4 | -2.17 | -61.94 | 7.05 | – – 293 |
| 115.4 | 2.62 | -35.93 | 13.07 | 187 – 417 |
| 120.4 | 8.05 | -9.78 | -122.06 | 342 – – |
| 125.4 | 1.93 | 0.54 | 4.68 | 174 92 271 |
| 130.4 | 5.97 | -2.57 | 2.41 | 318 – 202 |
| 135.4 | 1.74 | -26.06 | -2.53 | 179 – – |
| 140.4 | 3.44 | -6.95 | -4.72 | 260 – – |
| 145.4 | 2.96 | -23.49 | 0.67 | 250 – 119 |
| 150.4 | 2.87 | -13.94 | 3.86 | 255 – 295 |
| 155.4 | 2.66 | -7.84 | 5.04 | 253 – 349 |
| 160.4 | 4.82 | -2.19 | 12.29 | 352 – 562 |
| 165.4 | 5.27 | 14.56 | 2.42 | 380 631 257 |
| 170.4 | 8.50 | -3.48 | -35.95 | 497 – – |
| 175.4 | -83.31 | -2.51 | -31.77 | – – – |
| 180.4 | 41.57 | 3.07 | 232.74 | 1163 316 2752 |
| 185.4 | -0.86 | -14.28 | 0.76 | – – 162 |
| 190.4 | 3.98 | 11.45 | 8.14 | 380 644 543 |
| 195.4 | 3.91 | -6.25 | 7.21 | 386 – 525 |
| 200.4 | 5.40 | -0.02 | 1.57 | 466 – 251 |
| 205.4 | 24.46 | 2.75 | 13.52 | 1016 340 755 |
| 210.4 | 5.25 | -5.72 | 3.62 | 482 – 401 |
| 215.4 | 3.01 | -1.79 | -401.89 | 373 – – |
| 220.4 | 5.36 | 0.64 | 5.90 | 510 176 535 |
| 225.4 | 7.11 | -0.08 | 5.85 | 601 – 545 |
| 230.4 | -3.73 | 1.32 | 1.35 | – 264 268 |
| 235.4 | 8.35 | 3.87 | -0.98 | 680 463 – |
| 240.4 | -0.70 | 3.23 | -0.27 | – 432 – |
| 245.4 | 23.49 | 11.64 | 3.58 | 1189 837 464 |
| 250.4 | -2.29 | -0.05 | 1.98 | – – 352 |
| 255.4 | 16.35 | -0.12 | 6.69 | 1033 – 660 |
| 260.4 | 0.29 | 3.91 | 4.74 | 140 515 567 |
| 265.4 | 1.81 | 5.25 | 3.59 | 357 608 503 |
| 270.4 | -0.59 | -0.91 | -0.17 | – – – |
| 275.4 | 4.94 | 1.41 | 2.02 | 612 327 392 |
| 280.4 | 1.77 | 0.32 | 0.11 | 373 158 92 |
| 285.4 | 8.59 | 10.65 | 9.82 | 836 931 894 |
| 290.4 | 0.69 | 1.24 | 1.38 | 241 324 341 |
| 295.4 | 1.57 | 1.03 | 1.81 | 370 301 397 |
| 300.4 | 2.99 | 1.57 | 1.30 | 519 376 343 |
| 305.4 | 0.22 | 2.10 | 1.66 | 144 442 393 |
| 310.4 | 1.28 | 1.99 | 2.15 | 351 438 455 |
| 315.4 | 1.68 | 2.56 | 2.65 | 409 505 513 |
| 320.4 | 2.00 | -13.33 | -8.52 | 453 – – |
| 325.4 | 2.48 | 0.75 | 4.42 | 512 282 684 |
| 330.4 | 1.36 | 1.13 | -1.20 | 385 351 – |
| 335.4 | 1.91 | 1.70 | 1.08 | 464 438 349 |
| 340.4 | 2.08 | 1.94 | 1.60 | 491 474 431 |
| 345.4 | 2.19 | 2.09 | 1.86 | 512 499 472 |
| 350.4 | 2.28 | 2.21 | 2.04 | 529 521 500 |
| 355.4 | 2.35 | 2.31 | 2.16 | 544 540 523 |
| 360.4 | 2.40 | 2.39 | 2.27 | 559 557 542 |
| 365.4 | 2.46 | 2.47 | 2.35 | 573 574 560 |
| 370.4 | 2.50 | 2.53 | 2.42 | 586 590 577 |
| 375.4 | 2.54 | 2.60 | 2.49 | 599 605 592 |
| 380.4 | 2.58 | 2.65 | 2.54 | 611 619 607 |
| 385.4 | 2.62 | 2.70 | 2.60 | 623 634 621 |
| 390.4 | 2.65 | 2.75 | 2.64 | 635 648 635 |
| 395.4 | 2.68 | 2.80 | 2.69 | 647 662 648 |
| 400.4 | 2.70 | 2.84 | 2.73 | 658 675 661 |
| 405.4 | 2.73 | 2.88 | 2.76 | 670 688 674 |
| 410.4 | 2.75 | 2.92 | 2.80 | 681 701 686 |
| 415.4 | 2.78 | 2.96 | 2.83 | 692 714 699 |

Where some of the whole tensor's principal values are negative and others positive the crystal is hyperbolic, and guides light on cones. These are the ranges over which the number of negative values stays the same, leaving out those narrower than 3 cm⁻¹:

| From (cm⁻¹) | To (cm⁻¹) | Signs |
| --- | --- | --- |
| 149 | 152 | one principal value negative |
| 154 | 158 | one principal value negative |
| 158 | 162 | one principal value negative |
| 172 | 175 | two negative |
| 209 | 213 | one principal value negative |
| 229 | 232 | one principal value negative |
| 257 | 260 | one principal value negative |
| 266 | 270 | one principal value negative |
| 277 | 281 | one principal value negative |
| 287 | 290 | one principal value negative |
| 328 | 333 | one principal value negative |

A flat face binds a surface polariton near where ε rises through −1, and a small sphere resonates where it rises through −2. Taking each axis as if it were isotropic, and leaving out crossings that lie within 1 cm⁻¹ of a mode with strength along that axis:

| Axis | ε = −1 (cm⁻¹) | ε = −2 (cm⁻¹) |
| --- | --- | --- |
| x | 92, 111, 177, 231, 259, 278, 288, 304 | 92, 110, 177, 231, 258, 278, 288, 303 |
| y | 76, 81, 143, 161, 177, 187, 204, 223, 279, 324 | 76, 81, 143, 161, 186, 248, 278 |
| z | 141, 165, 174, 177, 184, 216, 223, 230, 257, 268, 279, 331 | 141, 165, 173, 177, 183, 198, 223, 230, 238, 257, 267, 278, 330 |

With a break of under 0.5 cm⁻¹ taken as none, the widest band in which ε is under −1 is 245.9–249.4 cm⁻¹ along x, 112.2–123.4 cm⁻¹ along y and 233.0–238.2 cm⁻¹ along z. Such a band can end within 1 cm⁻¹ of a mode, and so at a crossing that the table leaves out.

Along y the end at 123.4 cm⁻¹ is only a weak mode's break. With breaks of under 2 cm⁻¹ passed over, as a little damping would close them, the band goes on to 143.1 cm⁻¹.

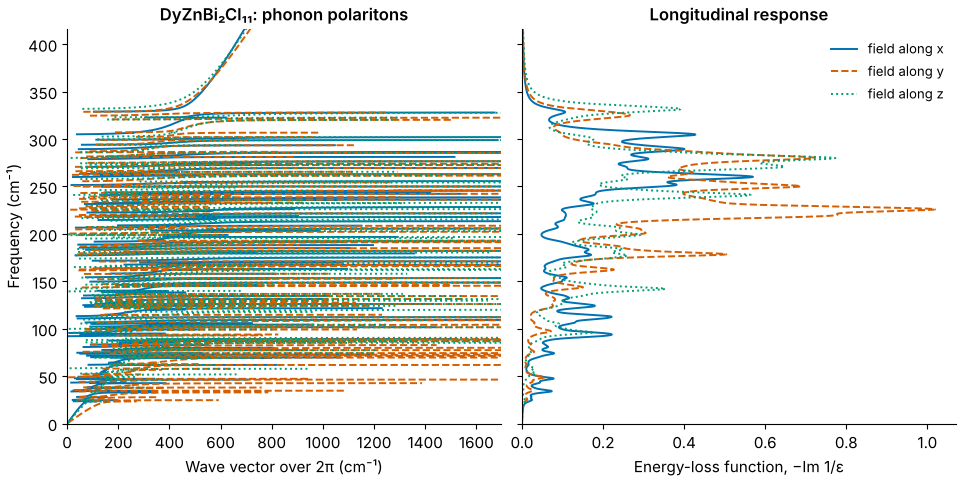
Left: the dispersion of light in ordering F3-1 (P1), without damping, for a field along each Cartesian axis. No wave travels where a curve is missing. Right: the energy-loss function with the assumed widths, which peaks at the longitudinal frequencies.

The widest ranges over which it is hyperbolic without a break, on a grid with steps of 0.07 cm⁻¹, are 261–281, 209–228 and 153–165 cm⁻¹.
